# The orderings of CsRbZn3AuH9 on framework F1

The nominal charges in CsRbZn3AuH9 are Cs +1, Rb +1, Zn +2, Au +1 and H -1. This lists ways in which its elements can be arranged on one framework, each relaxed, atoms and cell together. These energies come from a learned interatomic potential, not from DFT, and are for static structures at zero pressure.

Framework F1 was taken from state S1. In its cell of 60 atoms, Rb, Cs and Au share sites, which gives 34650 arrangements. With the shared sites taken as alike it has space group P1, and 1 symmetry operations map the cell on itself. 1227 distinct ones were relaxed. A lattice cluster expansion proposed most of them, by importance sampling, but every energy is the potential's own. In 1157 the atoms left the framework as they relaxed. Most random orderings don't keep this framework.

The mean cell, in Å and degrees: a 8.030, b 10.869, c 11.552, α 72.8, β 84.1, γ 78.4
Its other atoms, in fractional coordinates:
Zn 0.041 0.537 0.707
Zn 0.014 0.448 0.404
Zn 0.765 0.619 0.165
Zn 0.083 0.537 0.177
Zn 0.355 0.462 0.728
Zn 0.617 0.130 0.986
Zn 0.538 0.050 0.213
Zn 0.512 0.954 0.910
Zn 0.267 0.111 0.666
Zn 0.582 0.042 0.682
Zn 0.854 0.963 0.239
Zn 0.123 0.618 0.480
H 0.106 0.022 0.942
H 0.811 0.324 0.204
H 0.414 0.775 0.782
H 0.795 0.261 0.198
H 0.017 0.036 0.968
H 0.394 0.722 0.759
H 0.890 0.482 0.796
H 0.426 0.323 0.871
H 0.196 0.556 0.797
H 0.137 0.387 0.279
H 0.920 0.524 0.091
H 0.356 0.873 0.939
H 0.498 0.199 0.108
H 0.522 0.527 0.691
H 0.772 0.214 0.950
H 0.693 0.764 0.024
H 0.230 0.598 0.088
H 0.602 0.548 0.207
H 0.228 0.876 0.594
H 0.863 0.930 0.580
H 0.627 0.511 0.446
H 0.918 0.870 0.569
H 0.211 0.826 0.566
H 0.540 0.525 0.475
H 0.379 0.997 0.295
H 0.938 0.817 0.373
H 0.692 0.058 0.309
H 0.645 0.897 0.787
H 0.428 0.013 0.601
H 0.865 0.358 0.434
H 0.998 0.679 0.599
H 0.013 0.038 0.200
H 0.290 0.687 0.446
H 0.219 0.250 0.518
H 0.714 0.119 0.588
H 0.093 0.053 0.694
The shared sites:
1 0.307 0.796 0.193
2 0.808 0.294 0.694
3 0.521 0.309 0.379
4 0.052 0.105 0.416
5 0.574 0.504 0.963
6 0.601 0.773 0.516
7 0.105 0.274 0.016
8 0.021 0.802 0.864
9 0.415 0.207 0.798
10 0.705 0.876 0.101
11 0.922 0.706 0.296
12 0.209 0.366 0.595

Each line gives the elements on the shared sites in that order, the space group before relaxing if it isn't P1, the number of arrangements that symmetry makes the same as this one, the relaxed volume in Å³/atom, and the energy in meV per atom above the lowest state of CsRbZn3AuH9 that the search found. These are the 100 lowest of the 1227, in no order.

Rb Cs Rb Cs Cs Rb Cs Rb Au Au Au Au, ×1, 15.76, +4.0
Rb Rb Cs Rb Cs Rb Cs Cs Au Au Au Au, ×1, 15.73, +0.6
Cs Au Cs Rb Rb Rb Cs Cs Au Rb Au Au, ×1, 16.62, +37.0, left the framework
Rb Cs Cs Rb Rb Rb Cs Cs Au Au Au Au, ×1, 15.70, +2.9
Rb Cs Cs Rb Cs Rb Rb Cs Au Au Au Au, ×1, 15.71, +3.1
Rb Au Cs Rb Cs Rb Rb Cs Au Au Au Cs, ×1, 15.79, +40.5, left the framework
Cs Au Cs Rb Cs Rb Rb Cs Au Rb Au Au, ×1, 16.34, +37.0, left the framework
Cs Cs Rb Rb Rb Cs Rb Cs Au Au Au Au, ×1, 15.65, +4.0
Cs Rb Cs Cs Rb Cs Rb Rb Au Au Au Au, ×1, 15.73, +2.5
Rb Au Rb Rb Cs Cs Cs Cs Au Rb Au Au, ×1, 16.36, +36.9, left the framework
Rb Rb Au Cs Cs Rb Cs Cs Au Au Au Rb, ×1, 15.90, +35.6, left the framework
Cs Rb Rb Rb Rb Cs Cs Cs Au Au Au Au, ×1, 15.67, +1.4
Cs Rb Rb Rb Cs Cs Rb Cs Au Au Au Au, ×1, 15.71, +1.8
Rb Cs Cs Cs Rb Rb Cs Rb Au Au Au Au, ×1, 15.74, +3.6
Rb Cs Cs Cs Cs Rb Rb Rb Au Au Au Au, ×1, 15.77, +4.1
Rb Au Rb Rb Cs Cs Cs Cs Au Au Rb Au, ×1, 15.97, +36.0, left the framework
Rb Au Cs Rb Cs Cs Cs Rb Au Au Au Rb, ×1, 15.87, +32.6, left the framework
Rb Cs Rb Rb Cs Rb Cs Cs Au Au Au Au, ×1, 15.71, +2.8
Cs Au Rb Rb Cs Rb Cs Cs Au Rb Au Au, ×1, 16.39, +40.5, left the framework
Rb Rb Cs Cs Cs Rb Cs Rb Au Au Au Au, ×1, 15.79, +1.7
Cs Rb Rb Cs Rb Cs Cs Rb Au Au Au Au, ×1, 15.72, +2.8
Cs Rb Rb Cs Cs Cs Rb Rb Au Au Au Au, ×1, 15.77, +3.2
Cs Au Cs Rb Rb Cs Cs Rb Rb Au Au Au, ×1, 16.00, +37.1, left the framework
Cs Cs Rb Cs Rb Cs Rb Rb Au Au Au Au, ×1, 15.71, +5.2
Cs Rb Cs Rb Rb Cs Rb Cs Au Au Au Au, ×1, 15.67, +1.4
Rb Cs Rb Rb Rb Cs Cs Cs Au Au Au Au, ×1, 15.68, +2.3
Rb Rb Cs Cs Cs Cs Rb Rb Au Au Au Au, ×1, 15.76, +1.1
Rb Au Rb Cs Rb Rb Cs Cs Au Au Cs Au, ×1, 16.27, +36.3, left the framework
Rb Rb Cs Cs Rb Cs Cs Rb Au Au Au Au, ×1, 15.74, +0.9
Rb Cs Rb Rb Cs Cs Rb Cs Au Au Au Au, ×1, 15.69, +2.5
Rb Rb Rb Rb Cs Cs Cs Cs Au Au Au Au, ×1, 15.71, 0.0
Rb Cs Cs Cs Rb Cs Rb Rb Au Au Au Au, ×1, 15.71, +2.9
Cs Cs Rb Cs Cs Rb Rb Rb Au Au Au Au, ×1, 15.76, +6.1
Cs Rb Cs Rb Rb Rb Cs Cs Au Au Au Au, ×1, 15.68, +1.9
Cs Rb Cs Rb Cs Rb Rb Cs Au Au Au Au, ×1, 15.72, +2.4
Cs Cs Rb Cs Rb Rb Cs Rb Au Au Au Au, ×1, 15.72, +5.9
Cs Cs Cs Rb Rb Rb Rb Cs Au Au Au Au, ×1, 15.67, +4.4
Cs Rb Rb Cs Cs Rb Cs Rb Au Au Au Au, ×1, 15.76, +3.5
Rb Cs Cs Rb Rb Cs Rb Cs Au Au Au Au, ×1, 15.66, +2.3
Rb Rb Rb Cs Cs Cs Cs Rb Au Au Au Au, ×1, 15.76, +1.3
Rb Rb Cs Rb Cs Cs Rb Cs Au Au Au Au, ×1, 15.72, +0.3
Rb Cs Rb Cs Rb Cs Cs Rb Au Au Au Au, ×1, 15.72, +3.3
Rb Cs Rb Cs Cs Cs Rb Rb Au Au Au Au, ×1, 15.74, +3.5
Rb Rb Cs Rb Rb Cs Cs Cs Au Au Au Au, ×1, 15.70, +0.1
Cs Au Rb Cs Rb Cs Rb Cs Au Au Au Rb, ×1, 15.81, +39.9, left the framework
Cs Rb Rb Rb Cs Rb Cs Cs Au Au Au Au, ×1, 15.71, +2.2
Cs Cs Cs Cs Rb Rb Rb Rb Au Au Au Au, ×1, 15.72, +5.5
Cs Au Cs Rb Cs Cs Rb Rb Au Au Au Rb, ×1, 15.66, +32.8, left the framework
Cs Rb Cs Cs Rb Rb Cs Rb Au Au Au Au, ×1, 15.74, +3.2
Cs Cs Rb Rb Cs Rb Rb Cs Au Au Au Au, ×1, 15.70, +4.9
Rb Cs Au Rb Rb Rb Cs Cs Au Au Au Cs, ×1, 15.83, +40.5, left the framework
Rb Cs Rb Cs Rb Cs Au Cs Rb Au Au Au, ×1, 15.95, +33.4, left the framework
Cs Cs Rb Rb Rb Rb Cs Cs Au Au Au Au, ×1, 15.67, +4.6
Cs Rb Cs Cs Cs Rb Rb Rb Au Au Au Au, ×1, 15.76, +3.5
Au Rb Rb Rb Cs Au Cs Rb Au Cs Cs Au, ×1, 15.45, +30.7, left the framework
Cs Cs Rb Rb Cs Rb Cs Rb Au Au Au Au, ×1, 15.72, +5.2
Cs Rb Cs Cs Rb Rb Rb Cs Au Au Au Au, ×1, 15.72, +2.6
Rb Rb Rb Cs Cs Cs Rb Cs Au Au Au Au, ×1, 15.75, +0.7
Rb Cs Cs Rb Rb Cs Cs Rb Au Au Au Au, ×1, 15.70, +2.9
Rb Cs Cs Rb Cs Cs Rb Rb Au Au Au Au, ×1, 15.73, +3.0
Rb Rb Rb Cs Rb Cs Cs Cs Au Au Au Au, ×1, 15.72, +0.7
Rb Au Cs Rb Cs Cs Rb Cs Rb Au Au Au, ×1, 16.03, +36.5, left the framework
Rb Au Cs Rb Rb Cs Cs Cs Rb Au Au Au, ×1, 15.98, +34.3, left the framework
Rb Cs Rb Cs Rb Cs Rb Cs Au Au Au Au, ×1, 15.70, +2.8
Rb Rb Cs Rb Cs Cs Cs Rb Au Au Au Au, ×1, 15.74, +0.6
Cs Cs Rb Cs Rb Rb Rb Cs Au Au Au Au, ×1, 15.71, +5.2
Cs Rb Cs Rb Cs Rb Cs Rb Au Au Au Au, ×1, 15.74, +2.8
Rb Rb Cs Cs Cs Cs Au Rb Rb Au Au Au, ×1, 15.99, +33.5, left the framework
Rb Rb Au Rb Cs Cs Cs Cs Au Au Au Rb, ×1, 15.74, +39.3, left the framework
Cs Cs Cs Rb Cs Rb Rb Rb Au Au Au Au, ×1, 15.73, +5.5
Au Rb Rb Cs Rb Au Rb Cs Au Cs Cs Au, ×1, 15.70, +35.9, left the framework
Rb Cs Cs Cs Rb Cs Au Rb Rb Au Au Au, ×1, 15.97, +34.8, left the framework
Cs Rb Rb Cs Rb Rb Cs Cs Au Au Au Au, ×1, 15.73, +2.8
Cs Rb Rb Cs Cs Rb Rb Cs Au Au Au Au, ×1, 15.76, +3.0
Rb Rb Au Cs Rb Rb Cs Cs Au Au Au Cs, ×1, 16.23, +38.3, left the framework
Cs Cs Cs Rb Rb Rb Cs Rb Au Au Au Au, ×1, 15.71, +5.0
Rb Cs Rb Rb Cs Cs Cs Rb Au Au Au Au, ×1, 15.71, +2.8
Rb Rb Cs Cs Rb Cs Rb Cs Au Au Au Au, ×1, 15.72, +0.5
Rb Au Cs Rb Cs Rb Rb Cs Au Au Cs Au, ×1, 16.25, +35.7, left the framework
Rb Au Rb Rb Cs Cs Cs Cs Rb Au Au Au, ×1, 15.84, +34.6, left the framework
Cs Cs Cs Rb Rb Cs Rb Rb Au Au Au Au, ×1, 15.69, +4.7
Cs Rb Rb Cs Rb Cs Rb Cs Au Au Au Au, ×1, 15.71, +2.2
Cs Rb Cs Rb Rb Cs Cs Rb Au Au Au Au, ×1, 15.70, +2.0
Cs Au Rb Rb Cs Rb Rb Cs Au Au Cs Au, ×1, 16.22, +37.1, left the framework
Cs Rb Rb Cs Cs Rb Au Rb Cs Au Au Au, ×1, 16.00, +37.2, left the framework
Cs Rb Cs Rb Cs Cs Rb Rb Au Au Au Au, ×1, 15.74, +2.5
Cs Au Au Rb Rb Rb Cs Cs Rb Au Au Cs, ×1, 15.68, +39.1, left the framework
Rb Cs Cs Cs Rb Rb Rb Cs Au Au Au Au, ×1, 15.71, +3.3
Rb Rb Cs Cs Cs Rb Rb Cs Au Au Au Au, ×1, 15.76, +1.2
Rb Rb Rb Rb Cs Cs Au Cs Cs Au Au Au, ×1, 16.00, +33.0, left the framework
Rb Rb Cs Cs Rb Rb Cs Cs Au Au Au Au, ×1, 15.73, +1.1
Cs Cs Rb Rb Cs Cs Rb Rb Au Au Au Au, ×1, 15.70, +4.9
Cs Cs Rb Rb Rb Cs Cs Rb Au Au Au Au, ×1, 15.68, +4.6
Cs Au Cs Rb Rb Rb Rb Cs Au Au Cs Au, ×1, 16.20, +34.9, left the framework
Cs Rb Rb Rb Cs Cs Cs Rb Au Au Au Au, ×1, 15.72, +2.3
Rb Cs Rb Cs Rb Rb Cs Cs Au Au Au Au, ×1, 15.72, +3.5
Rb Cs Rb Cs Cs Rb Rb Cs Au Au Au Au, ×1, 15.74, +3.5
Rb Cs Cs Rb Cs Rb Cs Rb Au Au Au Au, ×1, 15.74, +3.4
Rb Au Rb Rb Cs Cs Cs Cs Au Au Au Rb, ×1, 16.37, +40.7, left the framework
Rb Rb Rb Cs Cs Rb Cs Cs Au Au Au Au, ×1, 15.76, +1.1

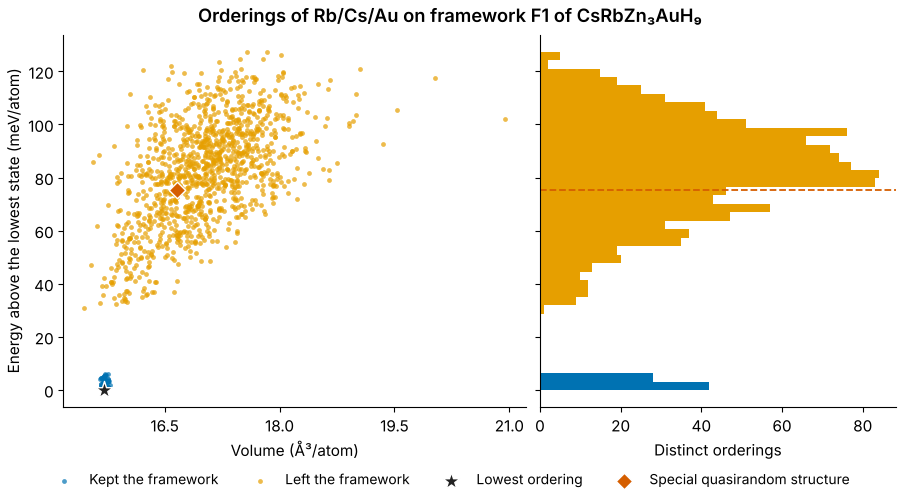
A sample of 1,227 orderings of Rb/Cs/Au in the 60-atom cell of framework F1, weighted towards low energies, lies from 0.0 to +127.4 meV/atom once relaxed. The special quasirandom structure lies at +75.2. In 1,157 the atoms left the framework.
